# Raman spectra of a single crystal: Ga2Sb5F21, polymorph S2

The nominal charges in Ga2Sb5F21 are Ga +3, Sb +3 and F -1.

The modes are from r²SCAN+rVV10, and the response to a field from r²SCAN, in our DFT code.

A single crystal shows a mode's Raman tensor entry by entry. With the laser polarised along i and the analyser along j, a line's area goes as the square of the entry ij, summed over a degenerate mode's partners, times (ν₀ − ν)⁴ (n + 1)/ν, as in a powder. The tensors are those calculated for the Raman spectrum, in the Cartesian axes of the relaxed cell, and are printed in its log.

The largest area is that of the mode at 546 cm⁻¹ (A) in the geometry zz, where the squared entry is 2.7128 Å⁴/amu. With that as 100, at 532 nm and 300 K, the areas are:

| cm⁻¹ | Symmetry | xx | yy | zz | yz | xz | xy |
| --- | --- | --- | --- | --- | --- | --- | --- |
| 36.4 | A | 0.2 | 6.2 | 0.8 | 11.3 | 0.2 | 52.6 |
| 46.9 | A | 1.0 | 4.5 | 5.8 | 31.6 | 9.6 | 14.9 |
| 56.4 | A | 5.8 | 19.5 | 0.0 | 0.7 | 18.1 | 29.3 |
| 62.2 | A | 4.4 | 5.3 | 2.0 | 4.6 | 15.3 | 23.7 |
| 69.5 | A | 11.5 | 7.7 | 9.2 | 2.6 | 5.7 | 1.1 |
| 69.8 | A | 0.0 | 14.9 | 20.9 | 2.6 | 0.2 | 22.5 |
| 73.0 | A | 13.9 | 8.2 | 4.6 | 2.0 | 0.3 | 0.0 |
| 78.1 | A | 4.2 | 0.0 | 0.2 | 11.7 | 2.2 | 0.4 |
| 82.3 | A | 1.3 | 4.2 | 3.0 | 0.2 | 0.0 | 13.8 |
| 87.5 | A | 3.6 | 7.7 | 5.7 | 1.5 | 1.5 | 1.4 |
| 90.7 | A | 31.6 | 2.6 | 36.0 | 0.4 | 0.0 | 4.0 |
| 94.3 | A | 0.2 | 1.7 | 3.6 | 1.6 | 0.7 | 1.5 |
| 95.7 | A | 10.5 | 1.4 | 10.9 | 0.0 | 0.8 | 1.6 |
| 101.8 | A | 0.7 | 0.8 | 4.0 | 2.1 | 2.7 | 0.5 |
| 104.9 | A | 1.8 | 9.7 | 4.1 | 2.0 | 0.5 | 2.8 |
| 111.8 | A | 0.0 | 0.6 | 0.1 | 0.1 | 6.1 | 4.3 |
| 117.9 | A | 0.1 | 0.0 | 5.4 | 2.4 | 12.6 | 7.3 |
| 122.4 | A | 1.8 | 0.0 | 0.8 | 3.9 | 0.7 | 4.0 |
| 129.4 | A | 0.4 | 3.1 | 7.8 | 0.3 | 0.2 | 0.3 |
| 133.5 | A | 0.2 | 4.6 | 10.2 | 0.0 | 1.2 | 12.3 |
| 135.1 | A | 0.1 | 13.6 | 0.7 | 0.9 | 1.3 | 11.0 |
| 143.2 | A | 0.7 | 0.6 | 7.4 | 0.4 | 0.6 | 0.2 |
| 145.8 | A | 5.1 | 0.6 | 0.0 | 0.2 | 0.0 | 1.3 |
| 151.1 | A | 3.0 | 0.0 | 1.1 | 0.0 | 52.1 | 3.4 |
| 152.9 | A | 0.7 | 1.9 | 9.3 | 1.2 | 6.6 | 0.0 |
| 157.3 | A | 2.9 | 0.0 | 0.7 | 1.4 | 1.1 | 0.1 |
| 163.3 | A | 5.8 | 0.5 | 3.9 | 0.0 | 2.6 | 1.8 |
| 171.6 | A | 0.1 | 0.0 | 0.5 | 1.5 | 12.9 | 2.4 |
| 180.6 | A | 0.1 | 1.0 | 0.2 | 0.4 | 8.9 | 0.0 |
| 182.6 | A | 9.2 | 12.6 | 4.3 | 0.5 | 15.7 | 10.4 |
| 185.6 | A | 3.6 | 1.8 | 24.3 | 10.8 | 3.0 | 1.7 |
| 187.0 | A | 4.2 | 33.8 | 9.0 | 3.6 | 12.5 | 20.5 |
| 193.0 | A | 0.8 | 0.1 | 4.4 | 0.6 | 3.0 | 2.9 |
| 194.2 | A | 3.5 | 0.9 | 7.4 | 0.3 | 0.1 | 0.6 |
| 199.7 | A | 0.3 | 9.6 | 1.6 | 0.3 | 0.3 | 6.7 |
| 210.9 | A | 15.1 | 0.4 | 0.2 | 2.4 | 5.2 | 0.3 |
| 213.6 | A | 1.3 | 6.2 | 0.2 | 0.0 | 1.4 | 0.0 |
| 216.2 | A | 0.0 | 0.6 | 1.4 | 0.3 | 1.4 | 0.0 |
| 221.9 | A | 0.0 | 1.2 | 0.0 | 0.6 | 1.1 | 1.5 |
| 230.6 | A | 2.8 | 12.9 | 6.7 | 1.8 | 1.8 | 1.0 |
| 235.6 | A | 2.2 | 1.7 | 7.9 | 4.7 | 1.1 | 0.7 |
| 237.1 | A | 5.8 | 34.2 | 3.1 | 7.1 | 0.2 | 1.7 |
| 246.3 | A | 9.7 | 0.0 | 7.1 | 0.4 | 2.1 | 0.6 |
| 249.5 | A | 18.6 | 44.6 | 12.9 | 0.4 | 1.1 | 1.1 |
| 251.9 | A | 9.0 | 0.8 | 11.6 | 0.4 | 0.1 | 0.4 |
| 257.0 | A | 4.3 | 1.6 | 1.3 | 0.0 | 4.2 | 1.3 |
| 259.5 | A | 1.7 | 1.4 | 0.1 | 0.1 | 1.1 | 0.2 |
| 264.9 | A | 6.6 | 0.0 | 1.1 | 0.6 | 2.3 | 0.0 |
| 272.4 | A | 7.6 | 1.6 | 1.2 | 0.2 | 0.4 | 1.8 |
| 279.5 | A | 4.3 | 4.3 | 2.7 | 0.0 | 0.0 | 2.4 |
| 281.3 | A | 0.9 | 0.0 | 0.0 | 0.0 | 2.5 | 1.2 |
| 291.3 | A | 2.5 | 3.9 | 0.0 | 0.3 | 0.5 | 0.1 |
| 297.9 | A | 0.1 | 0.1 | 5.0 | 0.0 | 1.4 | 0.3 |
| 300.4 | A | 0.4 | 1.0 | 0.8 | 8.5 | 1.5 | 0.0 |
| 312.5 | A | 0.3 | 0.1 | 0.1 | 0.2 | 0.2 | 4.8 |
| 315.8 | A | 3.0 | 1.4 | 5.5 | 0.3 | 3.8 | 0.3 |
| 330.2 | A | 0.4 | 2.0 | 4.0 | 0.0 | 0.6 | 0.2 |
| 337.1 | A | 15.3 | 20.4 | 16.5 | 2.2 | 0.1 | 0.5 |
| 345.5 | A | 4.2 | 7.4 | 4.3 | 0.0 | 0.1 | 0.0 |
| 356.5 | A | 0.1 | 4.3 | 10.1 | 0.0 | 5.0 | 2.9 |
| 378.5 | A | 0.0 | 2.7 | 0.0 | 0.2 | 2.8 | 3.8 |
| 402.3 | A | 0.5 | 1.8 | 5.4 | 0.4 | 0.0 | 1.3 |
| 410.7 | A | 39.0 | 75.9 | 41.8 | 1.9 | 0.4 | 1.3 |
| 416.1 | A | 15.7 | 31.2 | 21.1 | 2.2 | 16.9 | 1.1 |
| 436.4 | A | 9.5 | 6.4 | 1.6 | 4.0 | 4.7 | 0.6 |
| 453.6 | A | 7.5 | 1.1 | 13.7 | 2.0 | 7.4 | 0.4 |
| 465.3 | A | 17.1 | 48.9 | 44.3 | 0.6 | 17.5 | 15.0 |
| 475.9 | A | 1.5 | 16.2 | 4.1 | 0.3 | 3.8 | 4.6 |
| 480.7 | A | 11.7 | 7.5 | 4.2 | 4.2 | 8.0 | 0.7 |
| 495.0 | A | 1.6 | 0.9 | 0.9 | 0.0 | 16.7 | 16.8 |
| 510.8 | A | 18.0 | 38.2 | 37.4 | 0.0 | 2.0 | 2.0 |
| 527.1 | A | 0.6 | 8.2 | 3.4 | 5.4 | 1.6 | 0.2 |
| 532.4 | A | 74.3 | 5.3 | 23.4 | 10.0 | 9.7 | 6.3 |
| 540.4 | A | 87.6 | 4.1 | 46.7 | 1.1 | 0.1 | 1.0 |
| 545.7 | A | 59.4 | 44.1 | 100.0 | 0.2 | 0.0 | 1.7 |
| 562.4 | A | 37.6 | 23.9 | 0.5 | 1.1 | 8.2 | 0.7 |
| 580.4 | A | 4.5 | 3.8 | 31.5 | 0.0 | 2.6 | 0.1 |
| 590.1 | A | 9.0 | 22.8 | 14.9 | 0.5 | 0.5 | 0.1 |
| 590.7 | A | 10.4 | 9.0 | 8.5 | 2.0 | 1.7 | 0.6 |
| 619.3 | A | 0.2 | 3.5 | 0.1 | 1.8 | 0.9 | 0.3 |
| 628.0 | A | 5.0 | 13.5 | 13.4 | 8.1 | 2.1 | 1.9 |

The polar modes' values are for transverse waves, and a geometry that makes a longitudinal or an oblique wave would shift them.

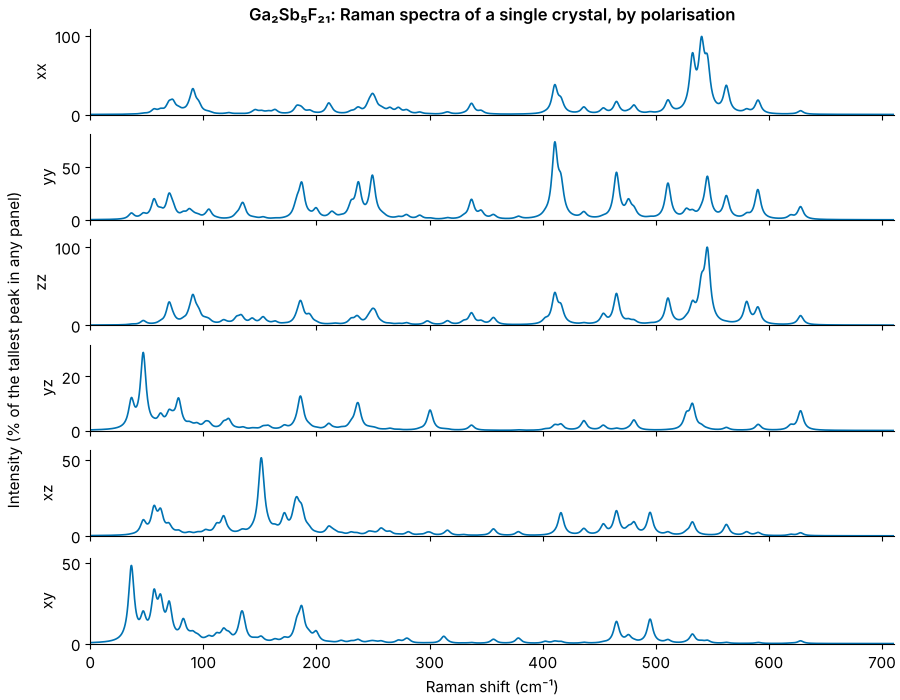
The Raman spectra of a single crystal of polymorph S2 of Ga2Sb5F21 at 532 nm and 300 K, with resonance left out. Each panel's two letters are the Cartesian axes along which the incoming and the scattered light are polarised, and each has its own scale. Lines are drawn 6 cm⁻¹ wide.
